# Infrared spectrum and reflectivity: BaSrV3PbO9, polymorph F1 (part 2 of 2)

The nominal charges in BaSrV3PbO9 are Ba +2, Sr +2, V +4, Pb +2 and O -2.

## Ordering F1-79 (P1)

The error bars are numerical, and rounded up. They leave out the functional's own error, which is usually the larger, and all effects of temperature.

## Ordering F1-491 (P1)

### The lines

A vibration absorbs infrared light if it moves charge. Its dipole p is the sum over the atoms of the Born charge times the mass-weighted eigenvector over the root of the mass. The modes are from r²SCAN+rVV10 with a Hubbard U of 5.06 eV on V and the Born charges from HSE06, both in our DFT code. A line's strength, averaged over directions, is 974.88 |p|² in km/mol of cells, with p in e/√amu. For the strongest, at 220 cm⁻¹ (A), that is 974.88 × 13.89237 = 13543.4 km/mol, or 3385.8 for each of the cell's 4 formula units.

The log of the vibrations tells of the spins and the U.

| cm⁻¹ | µm | Symmetry | Strength (km/mol per formula unit) | Share of all (%) | Share along x, y, z (%) | Kinetic energy and motion |
| --- | --- | --- | --- | --- | --- | --- |
| 20.2 | 495.1 | A | 350 | 1.2 | 50 50 0 | Pb 78% |
| 29.6 | 338.0 | A | 4.38 | 0.0 | 100 0 0 | Pb 91% |
| 33.7 | 296.7 | A | 278 | 0.9 | 17 83 0 | Pb 79% |
| 40.7 | 245.9 | A | 218 | 0.7 | 92 8 0 | Pb 79% |
| 48.1 | 208.0 | A | 0.689 | 0.0 | 0 14 86 | Pb 90% |
| 48.8 | 204.9 | A | 13.9 | 0.0 | 7 93 0 | Pb 83% |
| 49.4 | 202.5 | A | 11.5 | 0.0 | 63 37 0 | Pb 87% |
| 54.0 | 185.2 | A | 208 | 0.7 | 74 26 0 | Pb 62% |
| 62.0 | 161.4 | A | 21.5 | 0.1 | 13 87 0 | Ba 42%, O 24%, V 19% |
| 66.6 | 150.2 | A | 24.5 | 0.1 | 62 38 0 | Ba 44%, O 22%, V 17% |
| 68.5 | 146.0 | A | 170 | 0.6 | 0 0 100 | Pb 70% |
| 69.5 | 143.8 | A | 17.1 | 0.1 | 0 100 0 | Sr 38%, O 22%, V 21% |
| 70.2 | 142.4 | A | 23.5 | 0.1 | 0 0 100 | Pb 84% |
| 71.6 | 139.7 | A | 7.80 | 0.0 | 31 69 0 | Sr 32%, O 22%, V 18% |
| 75.6 | 132.2 | A | 1.39 | 0.0 | 4 2 95 | O 78%, Pb 18% |
| 76.8 | 130.3 | A | 13.2 | 0.0 | 82 18 0 | O 71%, Pb 17% |
| 81.7 | 122.4 | A | 108 | 0.4 | 0 0 100 | Pb 50%, O 21% |
| 84.5 | 118.3 | A | 604 | 2.0 | 46 54 0 | O 37%, V 36%, Pb 15%; stretches V–O |
| 95.8 | 104.4 | A | 6.47 | 0.0 | 88 12 0 | O 73% |
| 99.8 | 100.2 | A | 0.0075 | 0.0 | 36 54 10 | Ba 38%, O 26%, Sr 22% |
| 103.3 | 96.8 | A | 110 | 0.4 | 29 71 0 | Sr 31%, Ba 30%, V 23% |
| 105.8 | 94.5 | A | 2.90 | 0.0 | 0 0 100 | O 86% |
| 106.3 | 94.1 | A | 36.6 | 0.1 | 99 1 0 | Sr 45%, Ba 31% |
| 109.8 | 91.1 | A | 18.4 | 0.1 | 0 100 0 | Sr 52%, Ba 20%, O 19% |
| 111.8 | 89.4 | A | 55.8 | 0.2 | 75 25 0 | Sr 69% |
| 113.9 | 87.8 | A | 17.5 | 0.1 | 0 0 100 | O 68% |
| 123.3 | 81.1 | A | 228 | 0.8 | 0 0 100 | Ba 41%, O 22%, Sr 16% |
| 126.1 | 79.3 | A | 53.7 | 0.2 | 2 3 95 | Ba 57%, O 22% |
| 126.5 | 79.0 | A | 416 | 1.4 | 46 54 0 | Sr 39%, O 36% |
| 127.7 | 78.3 | A | 39.4 | 0.1 | 86 14 0 | Sr 54%, O 31% |
| 128.5 | 77.8 | A | 7.36 | 0.0 | 1 0 99 | Sr 47%, Ba 41% |
| 128.8 | 77.7 | A | 106 | 0.4 | 37 63 0 | Sr 50%, O 30% |
| 130.0 | 76.9 | A | 80.5 | 0.3 | 100 0 0 | Ba 39%, Sr 30%, O 26% |
| 130.9 | 76.4 | A | 22.3 | 0.1 | 18 82 0 | Ba 53%, Sr 23%, O 18% |
| 133.2 | 75.1 | A | 25.0 | 0.1 | 97 3 0 | Ba 57%, Sr 24% |
| 134.0 | 74.6 | A | 463 | 1.6 | 53 47 0 | O 41%, Sr 32%, Ba 18% |
| 135.2 | 74.0 | A | 21.5 | 0.1 | 0 0 100 | Sr 83% |
| 137.1 | 72.9 | A | 121 | 0.4 | 85 15 0 | O 44%, Sr 28%, Ba 20% |
| 137.6 | 72.7 | A | 141 | 0.5 | 97 3 0 | Ba 61%, O 17%, Sr 16% |
| 139.2 | 71.8 | A | 0.132 | 0.0 | 8 91 1 | O 76%, Ba 16% |
| 140.6 | 71.1 | A | 372 | 1.3 | 27 73 0 | O 32%, Sr 25%, V 23% |
| 145.9 | 68.6 | A | 107 | 0.4 | 100 0 0 | V 48%, Sr 25%, O 17% |
| 150.9 | 66.3 | A | 116 | 0.4 | 92 8 0 | O 44%, V 29%, Ba 18% |
| 151.5 | 66.0 | A | 365 | 1.2 | 0 0 100 | Ba 62%, O 19% |
| 152.9 | 65.4 | A | 698 | 2.4 | 71 29 0 | O 44%, Ba 25%, V 19% |
| 154.0 | 64.9 | A | 212 | 0.7 | 0 0 100 | Sr 68%, O 17% |
| 155.9 | 64.1 | A | 229 | 0.8 | 93 7 0 | O 46%, V 24%, Ba 18% |
| 158.5 | 63.1 | A | 38.2 | 0.1 | 0 0 100 | O 94% |
| 163.8 | 61.1 | A | 18.4 | 0.1 | 86 14 0 | V 46%, O 31% |
| 164.3 | 60.9 | A | 295 | 1.0 | 8 92 0 | V 36%, O 36%, Ba 16% |
| 167.2 | 59.8 | A | 565 | 1.9 | 0 0 100 | Ba 38%, Sr 37%, O 18% |
| 168.3 | 59.4 | A | 28.5 | 0.1 | 98 2 0 | V 47%, O 37% |
| 171.1 | 58.5 | A | 16.2 | 0.1 | 0 0 100 | O 96% |
| 171.6 | 58.3 | A | 19.1 | 0.1 | 95 5 0 | O 54%, V 36% |
| 173.2 | 57.7 | A | 11.4 | 0.0 | 59 41 0 | V 39%, O 35%, Ba 24% |
| 176.1 | 56.8 | A | 7.83 | 0.0 | 87 12 0 | O 46%, V 31%, Ba 16% |
| 178.0 | 56.2 | A | 18.9 | 0.1 | 80 20 0 | O 58%, V 32% |
| 183.6 | 54.5 | A | 208 | 0.7 | 0 0 100 | V 73% |
| 189.6 | 52.7 | A | 35.9 | 0.1 | 94 6 0 | V 48%, O 36%, Ba 16% |
| 197.7 | 50.6 | A | 287 | 1.0 | 64 34 2 | O 55%, V 37% |
| 198.1 | 50.5 | A | 392 | 1.3 | 1 0 99 | V 63%, O 18%, Sr 15% |
| 204.0 | 49.0 | A | 1959 | 6.7 | 43 57 0 | V 56%, O 37%; stretches V–O |
| 204.6 | 48.9 | A | 58.2 | 0.2 | 0 0 99 | V 54%, O 23%, Ba 20% |
| 204.9 | 48.8 | A | 7.93 | 0.0 | 17 82 1 | O 49%, V 46%; stretches V–O |
| 214.5 | 46.6 | A | 799 | 2.7 | 66 34 0 | O 72%, V 26% |
| 220.0 | 45.4 | A | 281 | 1.0 | 74 25 1 | O 86% |
| 220.1 | 45.4 | A | 3386 | 11.5 | 0 0 100 | V 72%, O 26%; stretches V–O |
| 222.0 | 45.0 | A | 28.3 | 0.1 | 48 52 1 | O 73%, V 25%; stretches V–O |
| 236.5 | 42.3 | A | 591 | 2.0 | 91 9 0 | O 73%, V 24% |
| 240.2 | 41.6 | A | 1080 | 3.7 | 9 91 0 | O 70%, V 28% |
| 245.6 | 40.7 | A | 204 | 0.7 | 40 60 0 | O 86% |
| 247.2 | 40.5 | A | 228 | 0.8 | 0 0 100 | V 62%, O 33% |
| 258.0 | 38.8 | A | 12.4 | 0.0 | 5 95 0 | O 74%, V 24%; stretches V–O |
| 260.5 | 38.4 | A | 646 | 2.2 | 0 0 100 | V 52%, O 43% |
| 263.0 | 38.0 | A | 25.5 | 0.1 | 79 21 0 | O 71%, V 27%; stretches V–O |
| 267.5 | 37.4 | A | 1950 | 6.6 | 43 57 0 | O 53%, V 45%; stretches V–O |
| 270.0 | 37.0 | A | 174 | 0.6 | 0 0 100 | V 79%, O 20% |
| 272.2 | 36.7 | A | 565 | 1.9 | 0 0 100 | V 72%, O 27% |
| 277.0 | 36.1 | A | 220 | 0.7 | 0 0 100 | V 56%, O 43% |
| 277.7 | 36.0 | A | 68.4 | 0.2 | 35 64 1 | O 88% |
| 280.2 | 35.7 | A | 75.7 | 0.3 | 9 91 0 | O 81%, V 17% |
| 283.4 | 35.3 | A | 202 | 0.7 | 100 0 0 | O 73%, V 26% |
| 285.2 | 35.1 | A | 33.1 | 0.1 | 45 55 0 | O 65%, V 34%; stretches V–O |
| 290.0 | 34.5 | A | 17.4 | 0.1 | 0 0 100 | O 78%, V 21% |
| 292.7 | 34.2 | A | 305 | 1.0 | 3 97 0 | O 87% |
| 293.9 | 34.0 | A | 69.3 | 0.2 | 83 17 0 | O 88% |
| 296.4 | 33.7 | A | 253 | 0.9 | 74 26 0 | O 93% |
| 297.7 | 33.6 | A | 148 | 0.5 | 0 0 100 | O 97% |
| 298.0 | 33.6 | A | 52.1 | 0.2 | 14 86 0 | O 94% |
| 301.0 | 33.2 | A | 595 | 2.0 | 82 18 0 | O 84%, V 16% |
| 303.7 | 32.9 | A | 38.6 | 0.1 | 0 0 100 | O 97% |
| 306.6 | 32.6 | A | 20.3 | 0.1 | 36 64 0 | O 96% |
| 307.1 | 32.6 | A | 61.8 | 0.2 | 1 99 0 | O 97% |
| 312.3 | 32.0 | A | 43.6 | 0.1 | 71 29 0 | O 94% |
| 312.7 | 32.0 | A | 173 | 0.6 | 94 6 0 | O 87% |
| 312.8 | 32.0 | A | 6.76 | 0.0 | 63 3 34 | O 98% |
| 314.7 | 31.8 | A | 4.80 | 0.0 | 0 0 99 | O 97% |
| 316.8 | 31.6 | A | 44.5 | 0.2 | 1 99 0 | O 86% |
| 317.3 | 31.5 | A | 2.17 | 0.0 | 3 13 84 | O 99% |
| 317.6 | 31.5 | A | 279 | 0.9 | 26 74 0 | O 67%, V 33% |
| 324.1 | 30.9 | A | 23.1 | 0.1 | 82 18 0 | O 91% |
| 329.6 | 30.3 | A | 45.2 | 0.2 | 31 69 0 | O 95% |
| 332.7 | 30.1 | A | 42.2 | 0.1 | 61 39 0 | O 99% |
| 340.2 | 29.4 | A | 26.0 | 0.1 | 69 31 0 | O 97% |
| 349.5 | 28.6 | A | 19.5 | 0.1 | 0 0 100 | V 92% |
| 351.4 | 28.5 | A | 12.5 | 0.0 | 3 97 0 | O 73%, V 25% |
| 353.4 | 28.3 | A | 101 | 0.3 | 26 74 0 | O 75%, V 23% |
| 358.0 | 27.9 | A | 35.7 | 0.1 | 68 32 0 | O 83%, V 16% |
| 365.0 | 27.4 | A | 7.77 | 0.0 | 93 7 0 | O 81%, V 18% |
| 369.7 | 27.1 | A | 6.42 | 0.0 | 17 83 0 | O 54%, V 45% |
| 373.0 | 26.8 | A | 6.34 | 0.0 | 68 32 0 | O 60%, V 39% |
| 374.0 | 26.7 | A | 20.0 | 0.1 | 0 0 100 | V 93% |
| 380.1 | 26.3 | A | 10.7 | 0.0 | 65 35 0 | V 67%, O 32% |
| 384.7 | 26.0 | A | 2.83 | 0.0 | 89 11 0 | O 58%, V 40% |
| 388.3 | 25.8 | A | 8.57 | 0.0 | 74 26 0 | V 54%, O 44% |
| 389.8 | 25.7 | A | 0.157 | 0.0 | 1 0 99 | O 99% |
| 391.3 | 25.6 | A | 9.11 | 0.0 | 100 0 0 | O 53%, V 46% |
| 396.8 | 25.2 | A | 26.2 | 0.1 | 6 94 0 | V 57%, O 43% |
| 401.6 | 24.9 | A | 70.8 | 0.2 | 85 15 0 | V 50%, O 50% |
| 402.6 | 24.8 | A | 44.6 | 0.2 | 0 0 100 | V 79%, O 21% |
| 405.5 | 24.7 | A | 11.3 | 0.0 | 16 84 0 | O 55%, V 44% |
| 407.2 | 24.6 | A | 0.306 | 0.0 | 0 0 100 | O 98% |
| 407.9 | 24.5 | A | 30.4 | 0.1 | 6 94 0 | O 69%, V 30% |
| 414.2 | 24.1 | A | 12.9 | 0.0 | 0 0 100 | O 92%; stretches V–O |
| 415.4 | 24.1 | A | 11.3 | 0.0 | 75 25 0 | V 69%, O 30% |
| 415.8 | 24.1 | A | 0.878 | 0.0 | 0 0 100 | O 99% |
| 417.1 | 24.0 | A | 0.779 | 0.0 | 6 94 0 | O 58%, V 41% |
| 421.3 | 23.7 | A | 0.0510 | 0.0 | 18 82 0 | O 85% |
| 426.2 | 23.5 | A | 6.01 | 0.0 | 26 74 0 | O 63%, V 36% |
| 427.1 | 23.4 | A | 5.66 | 0.0 | 14 86 0 | O 53%, V 46% |
| 430.8 | 23.2 | A | 2.73 | 0.0 | 0 0 100 | O 99% |
| 433.0 | 23.1 | A | 7.12 | 0.0 | 77 23 0 | V 54%, O 44% |
| 434.8 | 23.0 | A | 1.77 | 0.0 | 65 35 0 | O 59%, V 38% |
| 439.5 | 22.8 | A | 1.43 | 0.0 | 0 0 100 | O 100% |
| 449.9 | 22.2 | A | 0.342 | 0.0 | 80 20 0 | O 52%, V 46% |
| 450.2 | 22.2 | A | 0.606 | 0.0 | 0 0 100 | O 99% |
| 452.3 | 22.1 | A | 8.56 | 0.0 | 0 0 100 | O 87%; stretches V–O |
| 464.8 | 21.5 | A | 0.712 | 0.0 | 0 0 100 | O 84%, V 16%; stretches V–O |
| 466.3 | 21.4 | A | 0.0255 | 0.0 | 0 0 100 | O 84%, V 16% |
| 469.6 | 21.3 | A | 9.24 | 0.0 | 0 0 100 | O 85%, V 15%; stretches V–O |
| 480.1 | 20.8 | A | 3.72 | 0.0 | 2 2 97 | O 96%; stretches V–O |
| 487.3 | 20.5 | A | 69.1 | 0.2 | 54 46 0 | O 83%, V 16%; stretches V–O |
| 491.6 | 20.3 | A | 1.78 | 0.0 | 32 59 9 | O 85%; stretches V–O |
| 499.7 | 20.0 | A | 58.0 | 0.2 | 51 49 0 | O 98%; stretches V–O |
| 504.9 | 19.8 | A | 69.2 | 0.2 | 45 53 2 | O 99%; stretches V–O |
| 506.0 | 19.8 | A | 93.3 | 0.3 | 0 1 99 | O 94%; stretches V–O |
| 511.0 | 19.6 | A | 64.0 | 0.2 | 1 1 98 | O 83%, V 17%; stretches V–O |
| 511.6 | 19.5 | A | 401 | 1.4 | 67 33 0 | O 96%; stretches V–O |
| 515.3 | 19.4 | A | 633 | 2.1 | 56 44 0 | O 98%; stretches V–O |
| 516.9 | 19.3 | A | 353 | 1.2 | 0 100 0 | O 80%, V 19%; stretches V–O |
| 517.9 | 19.3 | A | 77.2 | 0.3 | 94 5 1 | O 81%, V 19%; stretches V–O |
| 518.6 | 19.3 | A | 198 | 0.7 | 0 0 100 | O 98%; stretches V–O |
| 519.5 | 19.3 | A | 393 | 1.3 | 0 0 100 | O 93%; stretches V–O |
| 520.4 | 19.2 | A | 54.1 | 0.2 | 61 38 0 | O 83%, V 16%; stretches V–O |
| 526.1 | 19.0 | A | 171 | 0.6 | 0 0 100 | O 90%; stretches V–O |
| 528.8 | 18.9 | A | 334 | 1.1 | 0 0 100 | O 97%; stretches V–O |
| 531.0 | 18.8 | A | 633 | 2.1 | 57 43 0 | O 82%, V 18%; stretches V–O |
| 531.7 | 18.8 | A | 242 | 0.8 | 0 0 99 | O 96%; stretches V–O |
| 534.4 | 18.7 | A | 53.9 | 0.2 | 0 0 100 | O 97%; stretches V–O |
| 537.1 | 18.6 | A | 401 | 1.4 | 0 0 100 | O 94%; stretches V–O |
| 545.5 | 18.3 | A | 465 | 1.6 | 50 50 0 | O 96%; stretches V–O |
| 547.1 | 18.3 | A | 28.6 | 0.1 | 0 0 100 | O 89%; stretches V–O |
| 548.4 | 18.2 | A | 950 | 3.2 | 50 50 0 | O 69%, V 31%; stretches V–O |
| 562.1 | 17.8 | A | 14.9 | 0.1 | 0 0 100 | O 75%, V 25%; stretches V–O |
| 580.4 | 17.2 | A | 35.6 | 0.1 | 0 0 100 | O 83%, V 17%; stretches V–O |
| 685.3 | 14.6 | A | 0.0461 | 0.0 | 0 0 100 | O 88%; stretches V–O |
| 709.1 | 14.1 | A | 81.3 | 0.3 | 0 0 100 | O 90%; stretches V–O |
| 728.4 | 13.7 | A | 1.91 | 0.0 | 0 0 100 | O 89%; stretches V–O |
| 755.6 | 13.2 | A | 97.9 | 0.3 | 0 0 100 | O 91%; stretches V–O |
| 758.1 | 13.2 | A | 3.51 | 0.0 | 0 0 100 | O 100%; stretches V–O |
| 767.8 | 13.0 | A | 0.423 | 0.0 | 0 0 100 | O 99%; stretches V–O |
| 772.2 | 12.9 | A | 0.0441 | 0.0 | 0 0 100 | O 99%; stretches V–O |
| 784.0 | 12.8 | A | 0.310 | 0.0 | 0 0 100 | O 98%; stretches V–O |
| 793.4 | 12.6 | A | 43.0 | 0.1 | 0 0 100 | O 88%; stretches V–O |
| 800.8 | 12.5 | A | 0.0887 | 0.0 | 0 0 100 | O 99%; stretches V–O |
| 810.9 | 12.3 | A | 1.13 | 0.0 | 0 0 100 | O 99%; stretches V–O |

The mode at 44.4i cm⁻¹ (A) is imaginary by more than its noise of 4.1 cm⁻¹.

The energy falls along an imaginary mode, so by these force constants the relaxed structure is a saddle point and not a minimum. A harmonic calculation doesn't tell how far the atoms would move, or whether thermal or zero-point motion would keep this structure on average.

There is no test on a finer k-mesh or at a higher cutoff of the mode at 44.4i cm⁻¹ (A).

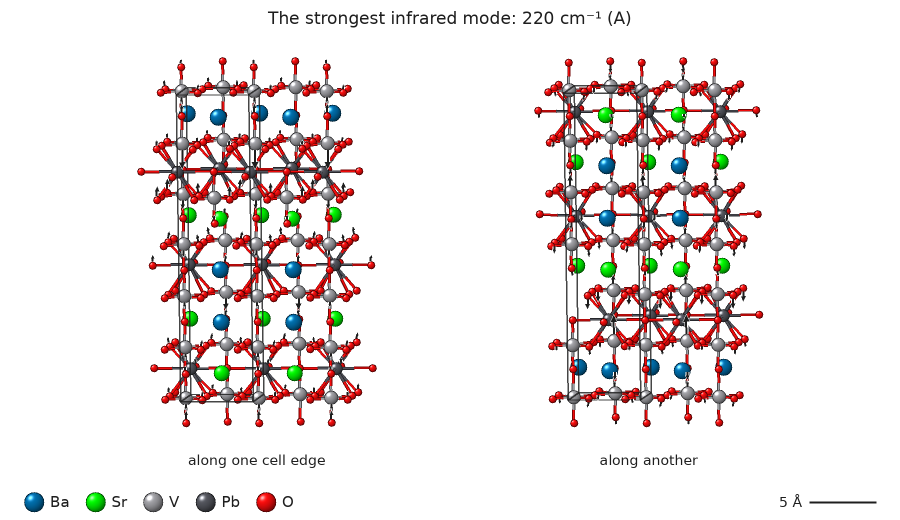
The strongest infrared mode of ordering F1-491 (P1), at 220 cm⁻¹ (A). Its kinetic energy and motion: V 72%, O 26%; stretches V–O. The arrows give the atoms' displacements, much enlarged and seen along two edges of the cell. Those under 15% of the largest are left out.

### The spectrum

A line's oscillator tensor is S(αβ) = 4π(e²/4πε₀) p(α) p(β)/V, with e²/4πε₀ = 14.400 eV Å and V = 716.36 Å³, times 521.47² to put it in cm⁻². With ε∞, from the permittivity's run, in the last row:

| cm⁻¹ | S xx | yy | zz | yz | xz | xy |
| --- | --- | --- | --- | --- | --- | --- |
| 20.2 | 49717 | 48910 | 0 | 31 | -31 | -49312 |
| 29.6 | 1233 | 1 | 0 | 0 | 3 | -42 |
| 33.7 | 13146 | 65116 | 0 | -36 | -16 | 29258 |
| 40.7 | 56343 | 5181 | 0 | -18 | -58 | 17086 |
| 48.1 | 0 | 26 | 168 | 66 | -4 | -2 |
| 48.8 | 257 | 3647 | 1 | -73 | 19 | -968 |
| 49.4 | 2052 | 1188 | 0 | 24 | -32 | -1561 |
| 54.0 | 43052 | 15470 | 0 | 8 | -13 | -25807 |
| 62.0 | 813 | 5247 | 0 | -11 | 4 | -2066 |
| 66.6 | 4273 | 2624 | 1 | 62 | -80 | -3348 |
| 68.5 | 1 | 2 | 47787 | -277 | 199 | -1 |
| 69.5 | 0 | 4814 | 16 | 278 | 0 | -6 |
| 70.2 | 0 | 2 | 6620 | -102 | -3 | 0 |
| 71.6 | 679 | 1517 | 1 | 41 | -27 | -1015 |
| 75.6 | 14 | 6 | 373 | -48 | 72 | -9 |
| 76.8 | 3071 | 658 | 0 | -14 | 30 | -1421 |
| 81.7 | 0 | 1 | 30327 | -139 | 79 | 0 |
| 84.5 | 78966 | 91153 | 0 | 63 | -59 | -84841 |
| 95.8 | 1610 | 213 | 0 | 8 | -22 | -585 |
| 99.8 | 1 | 1 | 0 | 0 | 0 | -1 |
| 103.3 | 9044 | 22020 | 0 | -60 | 39 | -14112 |
| 105.8 | 1 | 0 | 816 | 12 | 24 | 0 |
| 106.3 | 10159 | 148 | 0 | -2 | 14 | -1226 |
| 109.8 | 11 | 5176 | 0 | -39 | 2 | -236 |
| 111.8 | 11736 | 3979 | 0 | 21 | -37 | -6834 |
| 113.9 | 1 | 0 | 4943 | -49 | 64 | -1 |
| 123.3 | 14 | 10 | 64358 | -791 | 947 | -12 |
| 126.1 | 328 | 438 | 14372 | -2508 | 2170 | -379 |
| 126.5 | 53792 | 63361 | 135 | 2921 | -2692 | -58380 |
| 127.7 | 9554 | 1542 | 0 | -26 | -66 | 3839 |
| 128.5 | 11 | 2 | 2063 | -60 | -153 | 4 |
| 128.8 | 11186 | 18709 | 7 | 363 | 281 | 14467 |
| 130.0 | 22679 | 0 | 0 | 0 | 10 | -61 |
| 130.9 | 1141 | 5147 | 1 | -53 | -25 | 2424 |
| 133.2 | 6833 | 201 | 1 | 11 | -66 | -1172 |
| 134.0 | 68866 | 61688 | 1 | 196 | -207 | -65178 |
| 135.2 | 13 | 3 | 6054 | -135 | -278 | 6 |
| 137.1 | 28944 | 5098 | 6 | 172 | -409 | -12147 |
| 137.6 | 38451 | 1357 | 0 | -18 | -97 | 7225 |
| 139.2 | 3 | 34 | 0 | 4 | 1 | 10 |
| 140.6 | 28575 | 76181 | 2 | 376 | 230 | 46657 |
| 145.9 | 30089 | 38 | 0 | 1 | 34 | 1071 |
| 150.9 | 29824 | 2664 | 72 | -439 | -1468 | 8913 |
| 151.5 | 2 | 1 | 102970 | 372 | 466 | 2 |
| 152.9 | 140437 | 56148 | 2 | 294 | 464 | 88799 |
| 154.0 | 38 | 0 | 59834 | 23 | 1501 | 1 |
| 155.9 | 60274 | 4386 | 7 | -175 | -650 | 16259 |
| 158.5 | 2 | 0 | 10757 | -49 | -161 | 1 |
| 163.8 | 4471 | 699 | 3 | 45 | -114 | -1767 |
| 164.3 | 6274 | 77003 | 0 | 16 | -5 | -21979 |
| 167.2 | 0 | 2 | 159250 | -559 | -206 | 1 |
| 168.3 | 7862 | 152 | 9 | 37 | 264 | 1093 |
| 171.1 | 1 | 0 | 4579 | -3 | -58 | 0 |
| 171.6 | 5108 | 280 | 0 | 5 | 21 | 1195 |
| 173.2 | 1896 | 1314 | 4 | -69 | 82 | -1578 |
| 176.1 | 1928 | 275 | 5 | 36 | 96 | 728 |
| 178.0 | 4282 | 1039 | 0 | 17 | 35 | 2110 |
| 183.6 | 0 | 0 | 58485 | 77 | -58 | 0 |
| 189.6 | 9481 | 649 | 0 | -8 | 31 | -2480 |
| 197.7 | 51950 | 27215 | 1769 | -6938 | 9585 | -37601 |
| 198.1 | 859 | 461 | 109276 | 7099 | -9690 | -629 |
| 204.0 | 238544 | 313489 | 3 | 1025 | 894 | 273461 |
| 204.6 | 38 | 62 | 16305 | -1002 | -787 | 48 |
| 204.9 | 376 | 1841 | 18 | -182 | 82 | -832 |
| 214.5 | 148729 | 76522 | 5 | 634 | 884 | 106682 |
| 220.0 | 58538 | 19561 | 986 | -4391 | -7596 | 33838 |
| 220.1 | 44 | 8 | 954209 | 2724 | 6463 | 18 |
| 222.0 | 3796 | 4121 | 52 | 464 | 445 | 3955 |
| 236.5 | 152332 | 14258 | 0 | -2 | -7 | 46603 |
| 240.2 | 27213 | 277305 | 0 | 276 | 87 | 86869 |
| 245.6 | 23102 | 34317 | 3 | -313 | -257 | 28157 |
| 247.2 | 0 | 3 | 64351 | 446 | 140 | 1 |
| 258.0 | 159 | 3326 | 1 | -50 | 11 | -726 |
| 260.5 | 0 | 0 | 182027 | -4 | 83 | 0 |
| 263.0 | 5684 | 1505 | 0 | 20 | 38 | 2925 |
| 267.5 | 238593 | 311022 | 1 | 427 | -374 | -272410 |
| 270.0 | 1 | 2 | 49033 | -318 | 271 | -2 |
| 272.2 | 1 | 0 | 159107 | 227 | -292 | 0 |
| 277.0 | 21 | 43 | 61864 | -1624 | 1147 | -30 |
| 277.7 | 6663 | 12381 | 222 | 1656 | -1215 | -9083 |
| 280.2 | 1973 | 19363 | 0 | 83 | -27 | -6181 |
| 283.4 | 56900 | 152 | 0 | 8 | -161 | -2945 |
| 285.2 | 4199 | 5132 | 1 | 65 | -59 | -4642 |
| 290.0 | 6 | 13 | 4886 | -249 | 177 | -9 |
| 292.7 | 2609 | 83233 | 0 | -52 | 9 | -14736 |
| 293.9 | 16156 | 3373 | 0 | -2 | 4 | -7383 |
| 296.4 | 52963 | 18450 | 2 | -213 | 360 | -31259 |
| 297.7 | 1 | 0 | 41670 | -129 | -205 | 1 |
| 298.0 | 2098 | 12561 | 21 | 517 | -211 | -5134 |
| 301.0 | 136894 | 30703 | 0 | 35 | -74 | -64831 |
| 303.7 | 4 | 2 | 10869 | -164 | 198 | -3 |
| 306.6 | 2064 | 3668 | 1 | -67 | 50 | -2751 |
| 307.1 | 163 | 17265 | 0 | 72 | -7 | -1675 |
| 312.3 | 8742 | 3541 | 5 | -132 | -208 | 5564 |
| 312.7 | 45534 | 3106 | 29 | 299 | 1143 | 11893 |
| 312.8 | 1200 | 50 | 656 | -181 | -888 | 245 |
| 314.7 | 7 | 2 | 1345 | -45 | -95 | 3 |
| 316.8 | 88 | 12452 | 0 | 61 | -5 | -1049 |
| 317.3 | 19 | 77 | 515 | -199 | -100 | 39 |
| 317.6 | 20723 | 57927 | 1 | 178 | 106 | 34647 |
| 324.1 | 5363 | 1160 | 0 | 4 | -8 | -2494 |
| 329.6 | 4012 | 8735 | 0 | 7 | 5 | 5920 |
| 332.7 | 7251 | 4643 | 0 | 6 | 7 | 5802 |
| 340.2 | 5049 | 2276 | 0 | 6 | -9 | -3390 |
| 349.5 | 0 | 2 | 5506 | 95 | -24 | 0 |
| 351.4 | 97 | 3437 | 1 | -67 | -11 | 579 |
| 353.4 | 7301 | 21052 | 0 | -25 | 15 | -12398 |
| 358.0 | 6819 | 3256 | 0 | -4 | 5 | -4712 |
| 365.0 | 2041 | 150 | 0 | 1 | 3 | 553 |
| 369.7 | 307 | 1502 | 0 | -6 | 3 | -679 |
| 373.0 | 1211 | 569 | 7 | 63 | -93 | -830 |
| 374.0 | 2 | 1 | 5645 | -71 | 109 | -1 |
| 380.1 | 1951 | 1060 | 0 | 18 | -24 | -1438 |
| 384.7 | 714 | 85 | 0 | 0 | 0 | 246 |
| 388.3 | 1776 | 640 | 0 | -8 | 13 | -1066 |
| 389.8 | 0 | 0 | 44 | 2 | 4 | 0 |
| 391.3 | 2565 | 1 | 0 | 0 | 1 | 53 |
| 396.8 | 444 | 6954 | 0 | 0 | 0 | 1758 |
| 401.6 | 16938 | 3027 | 0 | -29 | -68 | 7160 |
| 402.6 | 1 | 0 | 12565 | 13 | 92 | 0 |
| 405.5 | 495 | 2691 | 0 | 18 | 8 | 1154 |
| 407.2 | 0 | 0 | 86 | -5 | -2 | 0 |
| 407.9 | 503 | 8063 | 0 | 11 | 3 | 2014 |
| 414.2 | 0 | 0 | 3637 | 9 | -26 | 0 |
| 415.4 | 2378 | 807 | 0 | 6 | -10 | -1385 |
| 415.8 | 1 | 0 | 246 | -6 | 16 | 0 |
| 417.1 | 13 | 206 | 0 | -2 | 0 | 53 |
| 421.3 | 3 | 12 | 0 | -1 | 0 | -5 |
| 426.2 | 443 | 1251 | 0 | -1 | -1 | 745 |
| 427.1 | 223 | 1372 | 0 | 4 | -2 | -553 |
| 430.8 | 0 | 0 | 769 | -4 | -8 | 0 |
| 433.0 | 1550 | 458 | 0 | 4 | 7 | 842 |
| 434.8 | 323 | 175 | 0 | -7 | -9 | 238 |
| 439.5 | 0 | 0 | 402 | 1 | 2 | 0 |
| 449.9 | 77 | 19 | 0 | -2 | 3 | -38 |
| 450.2 | 0 | 0 | 171 | 2 | -2 | 0 |
| 452.3 | 0 | 0 | 2413 | -14 | 14 | 0 |
| 464.8 | 0 | 0 | 200 | 8 | -7 | 0 |
| 466.3 | 0 | 0 | 7 | 0 | 0 | 0 |
| 469.6 | 0 | 0 | 2605 | 13 | -11 | 0 |
| 480.1 | 18 | 17 | 1013 | -130 | 134 | -17 |
| 487.3 | 10455 | 9025 | 0 | 25 | -27 | -9714 |
| 491.6 | 161 | 296 | 43 | -113 | 83 | -219 |
| 499.7 | 8366 | 7982 | 6 | -223 | 228 | -8172 |
| 504.9 | 8817 | 10379 | 293 | -1745 | 1608 | -9566 |
| 506.0 | 117 | 142 | 26032 | 1924 | -1746 | -129 |
| 511.0 | 206 | 93 | 17743 | 1286 | -1911 | -138 |
| 511.6 | 75793 | 37002 | 167 | -2488 | 3561 | -52957 |
| 515.3 | 100234 | 77658 | 486 | 6142 | -6978 | -88227 |
| 516.9 | 4 | 99329 | 32 | 1771 | -11 | -617 |
| 517.9 | 20433 | 1190 | 138 | -405 | -1680 | 4931 |
| 518.6 | 107 | 2 | 55555 | -363 | 2437 | -16 |
| 519.5 | 107 | 204 | 110392 | -4748 | 3435 | -148 |
| 520.4 | 9356 | 5860 | 24 | 375 | 474 | 7404 |
| 526.1 | 17 | 2 | 48238 | -306 | 897 | -6 |
| 528.8 | 1 | 40 | 94232 | -1939 | 269 | -6 |
| 531.0 | 102140 | 76138 | 191 | -3812 | -4415 | 88186 |
| 531.7 | 155 | 257 | 67746 | 4170 | 3236 | 199 |
| 534.4 | 2 | 11 | 15184 | -404 | 187 | -5 |
| 537.1 | 1 | 11 | 112978 | 1090 | -308 | -3 |
| 545.5 | 65140 | 65957 | 0 | 76 | 75 | 65548 |
| 547.1 | 8 | 8 | 8045 | -257 | 247 | -8 |
| 548.4 | 132923 | 134903 | 0 | 162 | 161 | 133910 |
| 562.1 | 0 | 0 | 4193 | -34 | -4 | 0 |
| 580.4 | 0 | 0 | 10026 | -40 | 25 | 0 |
| 685.3 | 0 | 0 | 13 | 0 | 0 | 0 |
| 709.1 | 0 | 0 | 22925 | -7 | 6 | 0 |
| 728.4 | 0 | 0 | 538 | -3 | 4 | 0 |
| 755.6 | 0 | 0 | 27605 | 17 | -18 | 0 |
| 758.1 | 0 | 0 | 990 | 10 | -16 | 0 |
| 767.8 | 0 | 0 | 119 | -6 | 6 | 0 |
| 772.2 | 0 | 0 | 12 | 0 | 0 | 0 |
| 784.0 | 0 | 0 | 87 | -1 | 2 | 0 |
| 793.4 | 0 | 0 | 12110 | -4 | 11 | 0 |
| 800.8 | 0 | 0 | 25 | -1 | 0 | 0 |
| 810.9 | 0 | 0 | 317 | 10 | -8 | 0 |
| ε∞ | 6.421 | 6.425 | 6.550 | 0.000 | 0.000 | 0.131 |

Each line is a damped oscillator, which adds S/(ω₀² − ω² − iγω) to ε∞. A harmonic calculation gives no γ, so for drawing and tabulating the curves it is set to 3 cm⁻¹ plus 2% of ω₀, which is a setting and not a result. The peaks' heights rest on that, and their areas don't. With the complex index N = √ε, the reflectivity at normal incidence is |(N − 1)/(N + 1)|² and the absorption coefficient is 4πω Im N, with ω in cm⁻¹. Where a line is strong enough for its longitudinal frequency to lie well above it compared with the damping, the real part of the permittivity along its polarisation is negative over much of the range between the two, so light of that polarisation is strongly reflected there (a reststrahlen band), with a peak reflectivity that depends on the assumed damping. The permittivity has off-diagonal entries, which mix the polarisations, so these curves from its diagonal are approximate.

| cm⁻¹ | ε xx (real, imaginary) | ε yy (real, imaginary) | ε zz (real, imaginary) | Reflectivity along x, y, z (%) | Mean absorption (cm⁻¹) |
| --- | --- | --- | --- | --- | --- |
| 10 | 301.77, 19.50 | 301.37, 19.99 | 77.69, 0.25 | 79.4 79.4 63.4 | 48.2 |
| 20 | 244.59, 726.30 | 255.62, 718.44 | 79.23, 0.55 | 88.9 88.8 63.7 | 2690 |
| 30 | 121.30, 65.62 | 223.46, 128.20 | 82.15, 0.96 | 71.8 78.6 64.2 | 888 |
| 40 | 164.67, 347.74 | -61.08, 79.25 | 87.38, 1.72 | 84.2 83.9 65.1 | 3277 |
| 50 | 71.75, 70.75 | 30.80, 45.94 | 96.60, 3.89 | 69.1 62.2 66.5 | 1572 |
| 60 | -5.95, 31.55 | 37.32, 27.38 | 123.60, 12.63 | 64.1 57.1 69.8 | 1771 |
| 70 | 52.91, 18.82 | 57.22, 32.61 | 17.37, 132.97 | 58.9 62.0 77.2 | 3223 |
| 80 | 124.88, 51.35 | 133.48, 55.42 | 82.36, 60.93 | 71.3 72.1 68.7 | 2604 |
| 90 | -4.17, 36.65 | -23.73, 40.29 | 44.96, 9.84 | 64.8 75.1 55.4 | 4221 |
| 100 | 64.02, 20.58 | 53.17, 25.95 | 70.67, 5.93 | 61.6 60.1 62.1 | 1405 |
| 110 | 75.80, 32.34 | 49.22, 27.91 | 93.44, 10.93 | 64.8 59.7 66.2 | 1982 |
| 120 | 123.57, 31.74 | 96.94, 27.54 | 132.34, 48.17 | 70.3 67.3 71.7 | 2444 |
| 130 | 100.63, 139.42 | 51.80, 103.61 | 51.82, 31.28 | 76.2 72.9 60.8 | 7469 |
| 140 | 0.27, 127.25 | 13.34, 121.71 | 99.12, 20.42 | 77.9 76.4 67.2 | 9602 |
| 150 | 77.30, 150.48 | 31.66, 54.25 | 161.06, 126.88 | 76.9 64.6 76.8 | 9684 |
| 160 | -81.17, 63.41 | 25.38, 44.76 | 60.77, 64.02 | 88.1 61.8 67.6 | 11336 |
| 170 | -19.47, 28.88 | -8.70, 26.97 | -18.01, 102.09 | 73.2 64.8 77.8 | 12329 |
| 180 | 14.80, 18.23 | 31.75, 13.48 | 62.34, 42.75 | 47.3 51.0 64.4 | 4395 |
| 190 | 58.73, 31.44 | 73.92, 22.65 | 75.17, 37.37 | 62.1 63.7 65.3 | 4284 |
| 200 | 92.49, 111.37 | 130.53, 117.71 | 70.77, 90.40 | 74.0 75.4 71.5 | 12198 |
| 210 | -11.39, 92.28 | -42.76, 83.61 | 170.46, 83.19 | 76.1 80.7 75.3 | 16353 |
| 220 | -55.90, 83.21 | -24.85, 48.01 | 14.13, 592.52 | 83.0 75.6 88.9 | 29605 |
| 230 | -3.44, 40.70 | 30.48, 33.54 | -173.21, 78.14 | 65.7 58.0 94.1 | 20141 |
| 240 | -53.68, 72.81 | 9.36, 165.80 | -65.81, 34.02 | 82.9 79.8 89.7 | 25841 |
| 250 | -28.17, 24.23 | -42.32, 40.23 | -38.69, 47.00 | 80.0 82.6 80.6 | 20805 |
| 260 | 18.98, 35.35 | 21.40, 45.54 | -15.90, 104.98 | 58.2 62.2 77.7 | 16192 |
| 270 | -57.84, 87.28 | -78.88, 111.17 | -35.44, 101.98 | 83.2 85.5 80.1 | 31504 |
| 280 | -25.57, 35.92 | -49.18, 35.16 | -98.20, 44.68 | 76.2 85.7 92.2 | 27512 |
| 290 | -15.86, 32.94 | -20.23, 39.88 | -61.00, 17.45 | 70.7 73.5 93.4 | 22724 |
| 300 | -31.30, 71.46 | -43.80, 36.77 | -55.89, 20.64 | 78.2 83.7 91.4 | 27768 |
| 310 | -44.01, 32.82 | -34.97, 22.51 | -46.88, 7.29 | 84.6 84.3 95.7 | 26084 |
| 320 | -47.92, 18.26 | -43.43, 24.79 | -37.14, 3.93 | 90.6 86.7 96.7 | 26783 |
| 330 | -35.72, 9.42 | -33.71, 10.27 | -29.88, 2.59 | 92.1 90.8 97.0 | 24011 |
| 340 | -29.09, 6.00 | -26.21, 5.61 | -24.32, 2.24 | 93.0 92.5 96.5 | 22086 |
| 350 | -22.47, 4.77 | -19.29, 7.78 | -20.91, 3.14 | 92.0 85.2 94.0 | 20275 |
| 360 | -20.79, 4.61 | -21.52, 5.04 | -17.77, 1.77 | 91.4 91.1 95.7 | 20324 |
| 370 | -17.01, 2.73 | -16.73, 2.72 | -14.35, 2.18 | 93.0 92.9 92.9 | 18659 |
| 380 | -13.55, 2.57 | -13.20, 2.11 | -12.97, 1.80 | 91.0 92.3 93.2 | 17432 |
| 390 | -10.92, 3.07 | -9.98, 2.33 | -10.00, 1.55 | 86.1 87.8 91.6 | 15828 |
| 400 | -9.40, 5.04 | -8.72, 3.77 | -7.69, 3.33 | 76.0 78.7 77.7 | 15116 |
| 410 | -9.95, 2.58 | -8.96, 3.39 | -8.09, 2.41 | 86.6 80.9 83.7 | 15628 |
| 420 | -7.70, 1.65 | -6.86, 1.75 | -6.52, 1.54 | 87.5 84.9 85.5 | 14078 |
| 430 | -5.55, 1.46 | -5.11, 1.55 | -4.37, 1.25 | 83.3 80.7 80.8 | 12198 |
| 440 | -3.85, 1.19 | -3.22, 1.13 | -2.47, 1.21 | 78.7 75.4 66.7 | 9994 |
| 450 | -1.81, 1.13 | -1.22, 1.09 | -0.57, 1.54 | 59.1 48.7 28.6 | 6884 |
| 460 | 0.31, 1.28 | 0.84, 1.24 | 1.19, 1.56 | 12.4 7.2 8.3 | 3672 |
| 470 | 2.76, 1.69 | 3.21, 1.63 | 3.34, 2.09 | 10.1 11.0 12.8 | 2909 |
| 480 | 5.89, 2.87 | 6.23, 2.72 | 6.04, 2.45 | 20.4 20.9 20.0 | 3209 |
| 490 | 8.47, 5.23 | 8.90, 4.93 | 10.10, 3.64 | 28.7 28.8 29.0 | 4564 |
| 500 | 13.68, 9.54 | 13.95, 9.07 | 16.26, 7.95 | 38.8 38.6 39.5 | 7002 |
| 510 | 14.98, 25.06 | 17.20, 23.11 | 20.18, 18.59 | 52.5 51.3 48.9 | 14912 |
| 520 | -5.20, 24.11 | -6.69, 27.49 | 11.45, 39.00 | 60.9 63.3 60.6 | 25851 |
| 530 | -3.74, 22.74 | -4.95, 20.20 | -8.97, 43.08 | 58.9 58.9 68.6 | 27516 |
| 540 | -4.57, 19.80 | -3.00, 18.98 | -29.19, 26.07 | 58.3 56.0 80.0 | 28741 |
| 550 | -20.37, 25.30 | -19.44, 25.35 | -23.36, 9.06 | 74.4 73.6 86.8 | 34857 |
| 560 | -20.56, 7.73 | -19.88, 7.71 | -16.81, 4.51 | 86.4 85.9 88.8 | 31166 |
| 570 | -14.97, 3.28 | -14.36, 3.25 | -12.96, 2.85 | 90.2 89.7 89.6 | 27040 |
| 580 | -11.58, 1.86 | -11.02, 1.84 | -10.71, 2.72 | 91.8 91.3 87.2 | 24397 |
| 590 | -9.35, 1.23 | -8.82, 1.21 | -9.36, 1.52 | 92.6 92.1 91.0 | 22515 |
| 600 | -7.74, 0.89 | -7.24, 0.87 | -7.68, 0.97 | 93.0 92.5 92.3 | 20759 |
| 610 | -6.50, 0.68 | -6.03, 0.67 | -6.38, 0.73 | 93.2 92.6 92.5 | 19274 |
| 620 | -5.51, 0.54 | -5.06, 0.53 | -5.33, 0.59 | 93.2 92.5 92.3 | 17960 |
| 630 | -4.69, 0.44 | -4.26, 0.44 | -4.45, 0.49 | 93.1 92.3 91.8 | 16749 |
| 640 | -3.99, 0.37 | -3.58, 0.37 | -3.69, 0.43 | 92.8 91.9 90.9 | 15595 |
| 650 | -3.38, 0.32 | -2.99, 0.31 | -3.01, 0.39 | 92.4 91.3 89.5 | 14462 |
| 660 | -2.85, 0.28 | -2.47, 0.27 | -2.39, 0.37 | 91.8 90.5 87.0 | 13314 |
| 670 | -2.38, 0.25 | -2.01, 0.24 | -1.80, 0.37 | 91.0 89.4 82.4 | 12109 |
| 680 | -1.95, 0.22 | -1.60, 0.21 | -1.21, 0.42 | 90.0 87.9 72.0 | 10781 |
| 690 | -1.57, 0.20 | -1.23, 0.19 | -0.58, 0.57 | 88.6 85.7 45.3 | 9254 |
| 700 | -1.22, 0.18 | -0.89, 0.17 | 0.08, 1.14 | 86.6 82.5 15.7 | 8167 |
| 710 | -0.90, 0.16 | -0.58, 0.16 | -0.65, 2.13 | 83.8 77.3 29.0 | 8679 |
| 720 | -0.60, 0.15 | -0.29, 0.14 | -0.94, 1.04 | 79.2 67.3 43.0 | 7301 |
| 730 | -0.33, 0.14 | -0.03, 0.13 | -0.26, 0.70 | 70.9 42.1 27.8 | 4839 |
| 740 | -0.07, 0.12 | 0.22, 0.12 | 0.44, 0.83 | 50.6 12.8 7.8 | 2974 |
| 750 | 0.16, 0.12 | 0.45, 0.11 | 0.85, 1.75 | 17.0 4.0 10.9 | 3016 |
| 760 | 0.38, 0.11 | 0.66, 0.10 | -0.55, 1.93 | 5.5 1.2 27.5 | 4072 |
| 770 | 0.59, 0.10 | 0.86, 0.10 | -0.35, 0.86 | 1.8 0.2 28.2 | 2954 |
| 780 | 0.79, 0.09 | 1.05, 0.09 | 0.25, 0.66 | 0.4 0.1 10.4 | 1877 |
| 790 | 0.97, 0.09 | 1.23, 0.09 | 0.51, 0.98 | 0.1 0.3 7.9 | 2081 |
| 800 | 1.15, 0.08 | 1.39, 0.08 | 0.18, 0.74 | 0.2 0.7 12.4 | 2044 |
| 810 | 1.31, 0.08 | 1.55, 0.08 | 0.47, 0.37 | 0.5 1.2 4.5 | 1077 |
| 820 | 1.47, 0.07 | 1.70, 0.07 | 0.78, 0.23 | 0.9 1.8 0.8 | 641 |
| 830 | 1.62, 0.07 | 1.84, 0.07 | 1.04, 0.17 | 1.4 2.3 0.2 | 465 |
| 840 | 1.76, 0.07 | 1.98, 0.06 | 1.26, 0.13 | 2.0 2.9 0.4 | 377 |
| 850 | 1.89, 0.06 | 2.11, 0.06 | 1.46, 0.11 | 2.5 3.4 0.9 | 322 |
| 860 | 2.02, 0.06 | 2.23, 0.06 | 1.64, 0.10 | 3.0 3.9 1.5 | 285 |
| 870 | 2.14, 0.06 | 2.35, 0.05 | 1.80, 0.09 | 3.5 4.4 2.2 | 256 |
| 880 | 2.26, 0.05 | 2.46, 0.05 | 1.95, 0.08 | 4.0 4.9 2.8 | 234 |
| 890 | 2.37, 0.05 | 2.56, 0.05 | 2.09, 0.07 | 4.5 5.3 3.3 | 215 |
| 900 | 2.47, 0.05 | 2.67, 0.05 | 2.22, 0.07 | 5.0 5.8 3.9 | 200 |
| 910 | 2.57, 0.05 | 2.76, 0.04 | 2.35, 0.06 | 5.4 6.2 4.4 | 187 |
| 920 | 2.67, 0.04 | 2.86, 0.04 | 2.47, 0.06 | 5.8 6.6 4.9 | 175 |
| 930 | 2.77, 0.04 | 2.95, 0.04 | 2.58, 0.06 | 6.2 7.0 5.4 | 165 |
| 940 | 2.86, 0.04 | 3.03, 0.04 | 2.68, 0.05 | 6.6 7.3 5.8 | 156 |
| 950 | 2.94, 0.04 | 3.11, 0.04 | 2.78, 0.05 | 6.9 7.7 6.3 | 148 |

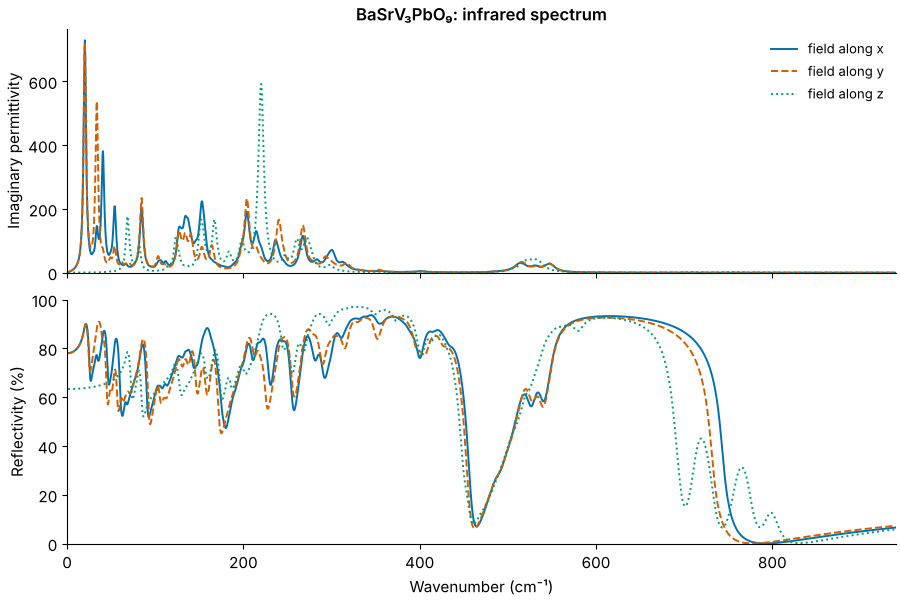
The imaginary permittivity (top) and the reflectivity at normal incidence (bottom) of ordering F1-491 (P1), for light polarised along each Cartesian axis. Each line has an assumed width of 3 cm⁻¹ plus 2% of its frequency.

Without damping, the widest bands of negative permittivity are 549–743 cm⁻¹ along x; 549–731 cm⁻¹ along y; 581–694 cm⁻¹ along z.

### Error bars

The whole strength is 29454 ± 14 km/mol per formula unit. Worked out again, it changes by 13.6 with the field's response from the other k-mesh.

The error bars are numerical, and rounded up. They leave out the functional's own error, which is usually the larger, and all effects of temperature.

## The polymorph's average

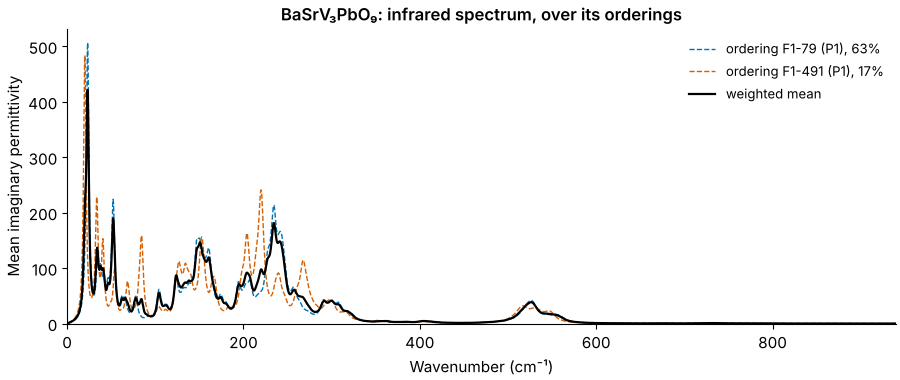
The infrared spectrum of each ordering that was calculated, with the share of the polymorph that it stands for at 300 K, and their mean, weighted by those shares alone. Real disorder would also widen the lines.

## Limits

Widths are assumed. Overtones, combinations, free carriers and the shifts that a powder's grains cause are left out.

## Warnings and later runs



Further known sources of error: a numerical error that none of the above covers.
